# The orderings of K3Na7Li8Si6O3F36 on framework F3

The nominal charges in K3Na7Li8Si6O3F36 are K +1, Na +1, Li +1, Si +4, O -2 and F -1. This lists ways in which its elements can be arranged on one framework, each relaxed, atoms and cell together. These energies come from a learned interatomic potential, not from DFT, and are for static structures at zero pressure.

Framework F3 was taken from state S12. In its cell of 63 atoms, Li and Na share sites, which gives 6435 arrangements. With the shared sites taken as alike it has space group P1, and 1 symmetry operations map the cell on itself. 777 distinct ones were relaxed. A lattice cluster expansion proposed most of them, by importance sampling, but every energy is the potential's own. In 238 the atoms left the framework as they relaxed.

The mean cell, in Å and degrees: a 7.446, b 10.674, c 10.854, α 117.5, β 95.1, γ 94.3
Its other atoms, in fractional coordinates:
K 0.477 0.354 0.615
K 0.746 0.735 0.744
K 0.970 0.283 0.691
Si 0.167 0.559 0.551
Si 0.771 0.392 0.375
Si 0.769 0.933 0.524
Si 0.182 0.450 0.030
Si 0.818 0.573 0.960
Si 0.135 0.004 0.419
O 0.016 0.535 0.009
O 0.933 0.013 0.479
O 0.974 0.492 0.441
F 0.377 0.637 0.660
F 0.357 0.369 0.055
F 0.598 0.854 0.577
F 0.332 0.997 0.351
F 0.619 0.623 0.916
F 0.569 0.287 0.298
F 0.753 0.617 0.113
F 0.176 0.176 0.488
F 0.652 0.850 0.368
F 0.259 0.430 0.884
F 0.285 0.437 0.439
F 0.739 0.455 0.258
F 0.324 0.605 0.125
F 0.714 0.409 0.900
F 0.654 0.072 0.573
F 0.658 0.521 0.484
F 0.228 0.667 0.479
F 0.246 0.009 0.559
F 0.214 0.132 0.128
F 0.268 0.823 0.040
F 0.608 0.169 0.969
F 0.881 0.977 0.946
F 0.252 0.023 0.816
F 0.627 0.990 0.162
F 0.872 0.790 0.494
F 0.057 0.288 0.942
F 0.900 0.742 0.016
F 0.039 0.998 0.271
F 0.145 0.468 0.640
F 0.868 0.253 0.254
F 0.110 0.829 0.341
F 0.869 0.007 0.690
F 0.859 0.536 0.803
F 0.781 0.316 0.481
F 0.080 0.696 0.675
F 0.123 0.463 0.179
The shared sites:
1 0.484 0.646 0.449
2 0.144 0.746 0.146
3 0.063 0.937 0.054
4 0.795 0.090 0.345
5 0.014 0.080 0.874
6 0.136 0.309 0.256
7 0.630 0.377 0.057
8 0.394 0.058 0.217
9 0.361 0.163 0.007
10 0.496 0.055 0.740
11 0.575 0.789 0.138
12 0.246 0.636 0.856
13 0.730 0.088 0.070
14 0.140 0.868 0.624
15 0.965 0.617 0.316

Each line gives the elements on the shared sites in that order, the space group before relaxing if it isn't P1, the number of arrangements that symmetry makes the same as this one, the relaxed volume in Å³/atom, and the energy in meV per atom above the lowest state of K3Na7Li8Si6O3F36 that the search found. These are the 100 lowest of the 777, in no order.

Na Li Na Na Li Li Na Li Li Na Na Li Li Li Na, ×1, 11.91, +9.1
Na Li Li Li Li Na Li Li Li Na Na Na Na Li Na, ×1, 11.83, +9.1
Na Li Na Li Li Na Na Li Li Li Na Na Li Li Na, ×1, 11.79, +9.5
Na Li Na Li Li Li Na Li Li Na Li Na Li Na Na, ×1, 11.97, +11.5
Na Li Li Na Li Li Na Li Li Na Na Na Li Na Li, ×1, 11.84, +11.1
Na Li Li Li Li Na Na Li Na Na Na Li Li Li Na, ×1, 11.80, +10.4
Na Li Na Na Li Li Li Li Li Na Na Li Li Na Na, ×1, 11.83, +8.2
Na Li Li Li Li Na Na Li Li Na Na Na Li Li Na, ×1, 11.75, +1.2
Na Li Li Na Li Li Na Na Li Na Na Li Li Li Na, ×1, 11.78, +8.2, left the framework
Na Li Li Na Na Li Li Li Li Na Na Li Li Na Na, ×1, 11.81, +11.8
Na Li Li Li Na Na Li Li Li Li Na Na Li Na Na, ×1, 11.85, +10.8
Na Li Li Li Li Na Na Na Li Li Na Na Li Li Na, ×1, 11.76, +9.1
Na Li Li Li Na Na Na Li Li Li Na Na Li Li Na, ×1, 11.82, +10.8
Na Li Na Li Li Na Na Li Li Na Na Li Li Na Li, ×1, 11.85, +11.1
Na Li Li Li Li Na Li Li Li Na Na Na Li Na Na, ×1, 11.72, +4.4
Na Li Na Li Li Li Na Li Li Na Na Na Li Li Na, ×1, 11.86, +6.5
Na Li Na Li Li Li Na Na Li Li Na Na Li Li Na, ×1, 11.80, +10.2
Na Li Li Li Li Li Li Na Li Na Na Na Na Li Na, ×1, 11.87, +10.8
Na Li Li Li Li Na Na Li Li Na Li Na Na Li Na, ×1, 11.90, +7.3, left the framework
Na Li Na Li Li Li Li Li Li Na Na Na Li Na Na, ×1, 11.83, +8.5
Na Li Li Li Na Li Li Li Li Na Na Na Li Na Na, ×1, 11.81, +10.3
Li Li Li Na Li Na Na Li Li Na Na Na Li Li Na, ×1, 11.92, +10.8
Na Li Li Na Li Na Na Li Li Na Na Li Li Li Na, ×1, 11.77, +6.4
Na Li Li Li Li Li Na Na Li Na Na Na Li Li Na, ×1, 11.80, +4.0
Na Li Na Li Li Li Li Li Li Na Na Na Na Li Na, ×1, 11.88, +11.7
Na Li Li Li Li Na Na Li Li Na Li Na Li Na Na, ×1, 11.84, +7.7
Na Na Li Li Li Na Na Li Li Na Na Li Li Li Na, ×1, 11.82, +10.8
Na Na Li Li Li Na Li Li Li Na Na Li Li Na Na, ×1, 11.60, +10.1, left the framework
Na Li Li Li Li Li Li Na Li Na Na Na Li Na Na, ×1, 11.82, +8.8
Na Li Li Na Li Na Li Li Li Na Na Li Li Na Na, ×1, 11.71, +5.9
Na Li Li Li Na Li Na Li Li Na Na Na Li Li Na, ×1, 11.86, +10.2
Na Li Li Na Li Na Na Li Li Li Na Na Li Li Na, ×1, 11.75, +9.5
Na Li Li Na Li Li Na Li Li Na Li Na Li Na Na, ×1, 11.92, +11.5
Na Li Li Na Li Na Li Li Li Li Na Na Li Na Na, ×1, 11.68, +9.9
Na Li Na Li Li Na Na Li Li Na Li Li Li Na Na, ×1, 11.81, +11.7
Na Li Na Li Li Li Na Na Li Na Na Li Li Li Na, ×1, 11.88, +8.1
Na Li Li Li Li Li Na Li Na Na Na Na Li Li Na, ×1, 11.79, +10.1
Na Li Li Na Li Na Na Li Li Na Na Li Li Na Li, ×1, 11.75, +10.9
Na Li Li Li Li Li Na Na Li Na Na Na Li Na Li, ×1, 11.71, +10.1
Na Li Na Na Li Li Li Na Li Na Li Na Li Li Na, ×1, 11.93, +11.4, left the framework
Na Li Li Li Li Na Na Na Li Na Na Li Li Li Na, ×1, 11.86, +7.3
Na Li Li Na Li Li Na Li Li Na Na Na Li Li Na, ×1, 11.82, +6.4
Na Li Li Li Li Na Na Li Li Na Na Na Na Li Li, ×1, 11.84, +8.9
Na Li Li Li Na Na Li Li Li Na Na Li Li Na Na, ×1, 11.78, +10.4
Na Li Li Li Na Na Na Li Li Na Na Li Li Li Na, ×1, 11.88, +5.5, left the framework
Na Li Li Na Li Li Li Li Li Na Na Na Li Na Na, ×1, 11.73, +5.9
Na Li Li Na Li Li Li Li Li Na Na Na Na Li Na, ×1, 11.95, +10.1
Na Li Na Li Li Na Na Li Li Na Na Li Li Li Na, ×1, 11.73, +5.3
Na Li Na Li Li Na Li Li Li Na Na Li Li Na Na, ×1, 11.71, +7.6
Na Li Li Li Li Na Na Li Li Na Na Na Li Na Li, ×1, 11.73, +6.6
Na Li Li Li Li Li Li Na Na Na Na Na Li Li Na, ×1, 11.79, +11.7
Na Li Na Li Li Li Na Li Li Na Na Li Li Na Na, ×1, 11.88, +7.8
Na Li Li Li Li Li Na Na Li Na Na Li Li Na Na, ×1, 11.83, +9.8
Na Li Na Li Li Li Na Na Li Na Na Na Li Li Li, ×1, 11.78, +9.1
Na Na Li Li Li Na Li Li Li Na Na Na Li Li Na, ×1, 11.67, +8.7
Na Li Li Na Li Na Li Li Li Na Na Na Li Li Na, ×1, 11.74, +4.1
Na Li Li Na Li Na Li Li Li Na Li Na Na Li Na, ×1, 11.90, +10.1
Na Li Li Li Li Na Li Li Na Na Na Na Li Li Na, ×1, 11.79, +11.2
Na Li Li Li Na Na Na Li Li Na Na Na Li Li Li, ×1, 11.81, +10.9
Na Li Li Li Li Na Li Li Li Na Na Li Na Na Na, ×1, 11.89, +10.0
Na Li Na Li Li Na Na Li Li Li Na Li Li Na Na, ×1, 11.71, +11.6
Na Li Li Li Li Na Na Li Li Na Na Li Na Li Na, ×1, 11.89, +7.7
Na Li Li Li Li Na Na Na Li Na Na Na Li Li Li, ×1, 11.72, +7.3
Na Li Na Na Li Li Li Li Li Na Na Na Li Li Na, ×1, 11.80, +9.0
Na Li Na Li Li Na Li Na Li Na Na Li Li Li Na, ×1, 11.76, +11.5
Na Na Li Li Li Na Na Li Li Na Li Na Li Li Na, ×1, 11.81, +11.5, left the framework
Na Li Li Li Li Na Na Li Li Na Na Li Li Na Na, ×1, 11.75, +4.3
Na Li Li Na Na Li Li Li Li Na Na Na Li Li Na, ×1, 11.84, +10.1
Na Li Li Na Li Na Na Li Li Na Li Na Li Li Na, ×1, 11.83, +6.6
Na Li Li Na Li Na Li Li Li Na Li Na Li Na Na, ×1, 11.77, +7.7
Na Li Na Li Li Na Na Li Li Na Na Na Li Li Li, ×1, 11.77, +7.2
Na Na Li Li Li Na Li Li Li Na Li Na Li Na Na, ×1, 11.73, +10.7
Na Li Li Na Li Li Li Na Li Na Na Na Li Li Na, ×1, 11.80, +8.1
Na Li Li Li Li Na Na Li Na Na Na Na Li Li Li, ×1, 11.79, +10.7
Na Li Li Li Li Na Na Li Li Li Na Na Li Na Na, ×1, 11.77, +8.3
Na Li Li Na Li Li Na Li Li Na Na Li Li Na Na, ×1, 11.85, +8.6
Na Li Li Li Na Na Li Li Li Na Na Na Li Li Na, ×1, 11.79, +7.8
Na Li Li Li Li Na Li Na Li Na Na Na Li Li Na, ×1, 11.84, +7.1
Na Li Li Li Li Na Na Li Li Li Na Na Na Li Na, ×1, 11.85, +10.7
Na Li Na Li Li Na Li Li Li Na Na Na Li Li Na, ×1, 11.78, +6.8
Na Li Li Na Li Li Na Na Li Na Na Na Li Li Li, ×1, 11.80, +10.6
Na Li Li Li Li Na Na Na Li Na Li Na Li Li Na, ×1, 11.89, +8.5, left the framework
Na Li Li Li Li Li Na Na Li Li Na Na Li Na Na, ×1, 11.80, +11.3
Na Li Li Na Li Na Na Li Li Li Na Li Li Na Na, ×1, 11.74, +11.3
Na Li Li Li Na Na Li Li Li Na Li Na Li Na Na, ×1, 11.93, +11.4
Na Li Li Li Na Li Li Na Li Na Na Na Li Li Na, ×1, 11.88, +10.0
Na Li Li Li Li Li Na Li Li Na Na Na Li Na Na, ×1, 11.77, +5.0
Na Li Li Na Li Na Li Na Li Na Na Li Li Li Na, ×1, 11.81, +11.8
Na Li Li Li Na Na Na Li Li Na Li Na Li Li Na, ×1, 11.90, +10.4
Na Li Na Li Li Na Na Li Li Na Li Na Li Li Na, ×1, 11.80, +9.2
Na Li Li Li Li Li Li Li Li Na Na Na Na Na Na, ×1, 11.83, +10.4
Na Li Li Na Li Na Li Li Li Na Na Na Li Na Li, ×1, 11.72, +8.6
Na Na Li Li Li Na Li Li Li Na Na Na Li Na Li, ×1, 11.69, +9.1
Na Li Na Li Li Li Li Na Li Na Na Na Li Li Na, ×1, 11.80, +7.5
Na Li Na Na Li Na Li Li Li Na Na Li Li Li Na, ×1, 11.81, +7.8
Na Na Li Li Li Na Na Li Li Na Na Na Li Li Li, ×1, 11.66, +8.9
Na Li Li Na Li Na Na Li Li Na Na Na Li Li Li, ×1, 11.78, +6.9
Na Li Na Li Li Na Li Li Li Na Li Na Li Na Na, ×1, 11.89, +10.4
Na Li Li Li Li Li Na Li Li Na Na Na Na Li Na, ×1, 11.95, +9.5
Na Na Na Li Li Na Li Li Li Na Na Li Li Li Na, ×1, 11.64, +11.7, left the framework

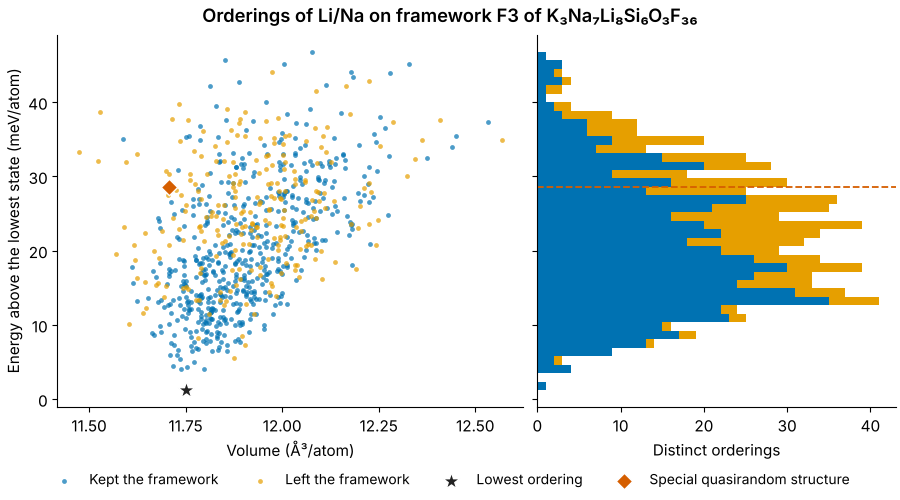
A sample of 777 orderings of Li/Na in the 63-atom cell of framework F3, weighted towards low energies, lies from +1.2 to +46.8 meV/atom once relaxed. The special quasirandom structure lies at +28.5. In 238 the atoms left the framework.
